# The orderings of AgB3PbF12 on framework F1

The nominal charges in AgB3PbF12 are Ag +1, B +3, Pb +2 and F -1. This lists ways in which its elements can be arranged on one framework, each relaxed, atoms and cell together. These energies come from a learned interatomic potential, not from DFT, and are for static structures at zero pressure.

Framework F1 was taken from state S4. In its cell of 34 atoms, Ag and Pb share sites, which gives 6 arrangements. With the shared sites taken as alike it has space group P-1, and 2 symmetry operations map the cell on itself. Symmetry leaves 4 distinct ones, and all were relaxed. In 1 the atoms left the framework as they relaxed.

The mean cell, in Å and degrees: a 4.965, b 9.101, c 10.272, α 92.5, β 89.8, γ 90.7
Its other atoms, in fractional coordinates:
B 0.821 0.297 0.488
B 0.230 0.705 0.511
B 0.229 0.338 0.115
B 0.822 0.147 0.836
B 0.823 0.661 0.885
B 0.232 0.852 0.164
F 0.811 0.299 0.833
F 0.639 0.598 0.798
F 0.631 0.367 0.567
F 0.417 0.632 0.432
F 0.979 0.403 0.123
F 0.241 0.700 0.167
F 0.165 0.617 0.616
F 0.052 0.270 0.558
F 0.084 0.103 0.805
F 0.410 0.404 0.203
F 0.070 0.595 0.876
F 0.415 0.913 0.254
F 0.338 0.836 0.563
F 0.197 0.191 0.151
F 0.754 0.100 0.959
F 0.300 0.899 0.041
F 0.858 0.809 0.851
F 0.717 0.166 0.434
F 0.999 0.731 0.442
F 0.333 0.341 0.992
F 0.642 0.085 0.746
F 0.971 0.897 0.196
F 0.720 0.659 0.010
F 0.885 0.387 0.385
The shared sites:
1 0.346 0.871 0.797
2 0.707 0.128 0.201
3 0.307 0.384 0.746
4 0.744 0.615 0.255

Each line gives the elements on the shared sites in that order, the space group before relaxing if it isn't P1, the number of arrangements that symmetry makes the same as this one, the relaxed volume in Å³/atom, and the energy in meV per atom above the lowest state of AgB3PbF12 that the search found. 

Ag Pb Pb Ag, ×2, 13.62, +17.2
Ag Ag Pb Pb, P-1, ×1, 13.70, +4.2
Ag Pb Ag Pb, ×2, 13.59, +28.7
Pb Pb Ag Ag, P-1, ×1, 13.31, +18.4, left the framework

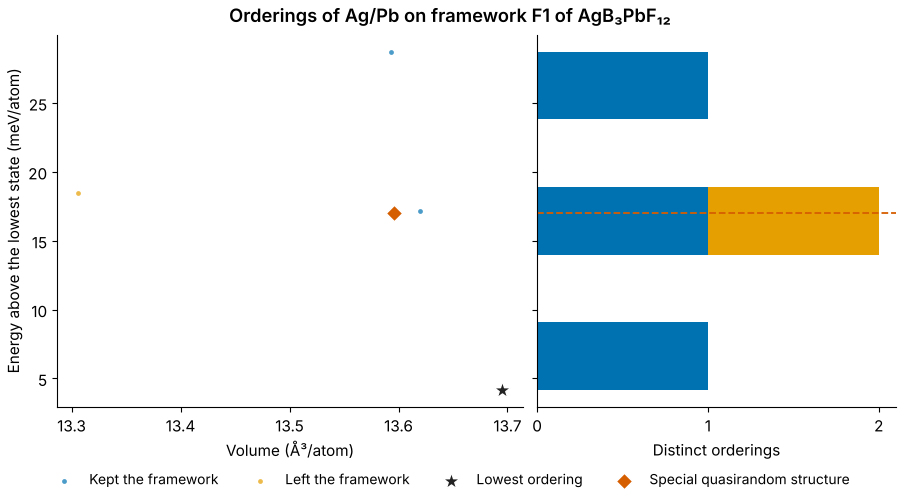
The 4 distinct orderings of Ag/Pb in the 34-atom cell of framework F1 lie from +4.2 to +28.7 meV/atom once relaxed. The special quasirandom structure lies at +17.0. The mean over all arrangements is +19.1. In 1 the atoms left the framework.
